# Absorption with the atoms in motion: In4TeCl16, polymorph S8

The nominal charges in In4TeCl16 are In +3, Te +4 and Cl -1.

## Absorption with the atoms in motion, of In4TeCl16 in polymorph S8

Structure: S8 (C2), 42 atoms

Displacing a supercell's atoms lets light drive transitions that the static crystal forbids, by momentum or by symmetry, and it shifts and smears the allowed ones. So the independent-particle spectrum of the main supercell of 84 atoms, from the calculation of the gap against temperature, is compared at rest and as displaced for 300 K. Each is VASP's, in r²SCAN+rVV10 at the held density, on a 2×2×2 mesh of 4 distinct wave vectors, with Gaussians of 0.1 eV. It is used up to 7.37 eV, within which the empty bands cover every transition. The density comes from one wave vector and the mesh need not have the crystal's symmetry, so directions that should be alike can differ a little.

### At rest

The least gap on the mesh is 3.3749 eV. VASP printed these diagonal components:

```
  frequency dependent IMAGINARY DIELECTRIC FUNCTION (independent particle, no local field effects) density-density
     E(ev)      X         Y         Z
    2.000000    0.000000    0.000000    0.000000
    2.100000    0.000000    0.000000    0.000000
    2.200000    0.000000    0.000000    0.000000
    2.300000    0.000000    0.000000    0.000000
    2.400000    0.000000    0.000000    0.000000
    2.500000    0.000000    0.000000    0.000000
    2.600000    0.000000    0.000000    0.000000
    2.700000    0.000000    0.000000    0.000000
    2.800000    0.000000    0.000000    0.000000
    2.900000    0.000000    0.000000    0.000000
    3.000000    0.000001    0.000000    0.000000
    3.100000    0.000370    0.000000    0.000053
    3.200000    0.036518    0.000032    0.005215
    3.300000    0.516603    0.000551    0.072178
    3.400000    1.400425    0.007358    0.145825
    3.500000    1.932066    0.162613    0.255416
    3.600000    1.142202    1.250552    2.068146
    3.700000    1.178924    2.550563    4.511218
    3.800000    1.012885    1.602089    2.759494
    3.900000    0.803760    0.452531    2.410239
    4.000000    0.545424    0.266979    2.354966
    4.100000    0.412929    0.368182    1.224557
    4.200000    0.778932    1.172463    0.957647
    4.300000    1.296429    1.879608    1.665254
    4.400000    1.765098    1.509693    2.336123
    4.500000    2.762012    0.953943    2.844478
    4.600000    2.031465    0.987865    1.810654
    4.700000    1.767718    1.372350    1.345498
    4.800000    2.032082    2.325655    1.582317
    4.900000    2.667073    3.115814    1.947566
    5.000000    3.143797    3.363970    2.293866
    5.100000    3.250063    3.265401    2.776289
    5.200000    3.008689    3.543655    3.227282
    5.300000    2.995585    3.515371    3.303731
    5.400000    3.036883    3.058696    3.547328
    5.500000    2.703011    2.509134    3.356486
    5.600000    2.776925    2.108375    3.045740
    5.700000    2.986818    2.358636    2.771111
    5.800000    2.951623    2.701697    2.517338
    5.900000    2.662288    2.376053    2.379163
    6.000000    2.264585    2.092309    2.315655
    6.100000    2.357392    1.846663    2.255281
    6.200000    2.847422    1.762844    2.250823
    6.300000    2.950138    1.917886    2.129642
    6.400000    2.561438    2.032512    2.328188
    6.500000    1.987685    2.336417    2.833459
    6.600000    1.145607    2.564223    2.395619
    6.700000    0.867185    2.220791    1.609904
    6.800000    0.863445    1.857660    1.579267
    6.900000    0.567159    2.162154    2.002124
    7.000000    0.391021    2.102586    2.085898
    7.100000    0.397391    1.894605    2.004903
    7.200000    0.535423    1.668881    2.111720
    7.300000    0.756531    1.996545    1.866743
```

### At 300 K, pattern 1, forward

The least gap on the mesh is 2.9190 eV. VASP printed these diagonal components:

```
  frequency dependent IMAGINARY DIELECTRIC FUNCTION (independent particle, no local field effects) density-density
     E(ev)      X         Y         Z
    2.000000    0.000000    0.000000    0.000000
    2.100000    0.000000    0.000000    0.000000
    2.200000    0.000000    0.000000    0.000000
    2.300000    0.000000    0.000000    0.000000
    2.400000    0.000000    0.000000    0.000000
    2.500000    0.000000    0.000000    0.000000
    2.600000    0.000000    0.000001    0.000000
    2.700000    0.000072    0.000180    0.000070
    2.800000    0.004984    0.011816    0.005189
    2.900000    0.078837    0.165912    0.073715
    3.000000    0.403487    0.572009    0.263462
    3.100000    0.671241    0.618487    0.288175
    3.200000    0.616152    0.430871    0.122872
    3.300000    0.802686    0.737297    0.263977
    3.400000    1.070457    1.231511    0.704627
    3.500000    0.977636    1.222132    1.308864
    3.600000    0.778448    1.007921    2.228349
    3.700000    0.559722    0.811157    1.808656
    3.800000    0.784141    0.866634    1.280158
    3.900000    1.217873    1.100775    1.808274
    4.000000    1.814425    1.217539    2.289452
    4.100000    2.185591    1.275992    1.948796
    4.200000    2.485047    1.379001    2.354762
    4.300000    2.616002    1.421636    3.345377
    4.400000    2.473651    1.578440    3.806859
    4.500000    2.422620    1.799799    3.154438
    4.600000    2.223375    2.032435    2.605603
    4.700000    2.464299    2.355151    2.326518
    4.800000    2.621843    2.540628    2.322852
    4.900000    2.673686    2.734807    2.501045
    5.000000    2.675205    2.873331    2.681744
    5.100000    2.709750    2.849398    2.538091
    5.200000    2.798285    2.897374    2.393854
    5.300000    2.841111    2.794422    2.346179
    5.400000    2.759106    2.471485    2.424605
    5.500000    2.697052    2.220297    2.508749
    5.600000    2.603945    2.079571    2.498830
    5.700000    2.673879    1.931575    2.499858
    5.800000    2.648334    1.839534    2.539408
    5.900000    2.434340    1.973534    2.524592
    6.000000    2.386010    2.150907    2.485551
    6.100000    2.390118    2.188549    2.364279
    6.200000    2.208704    2.147579    2.286046
    6.300000    1.884024    2.144636    2.303810
    6.400000    1.711385    2.168721    2.301518
    6.500000    1.562967    2.307532    2.258806
    6.600000    1.434559    2.175454    2.145912
    6.700000    1.227888    1.953247    2.003534
    6.800000    1.023527    2.065645    1.928803
    6.900000    0.918357    1.975786    1.812822
    7.000000    0.968895    2.086124    1.924960
    7.100000    1.127101    2.277132    2.393476
    7.200000    1.279285    2.486224    2.536253
    7.300000    1.591647    2.869583    2.588213
```

### At 300 K, pattern 1, reversed

The least gap on the mesh is 2.3707 eV. VASP printed these diagonal components:

```
  frequency dependent IMAGINARY DIELECTRIC FUNCTION (independent particle, no local field effects) density-density
     E(ev)      X         Y         Z
    2.000000    0.000000    0.000000    0.000000
    2.100000    0.000005    0.000003    0.000009
    2.200000    0.000508    0.000324    0.000905
    2.300000    0.006933    0.004616    0.012791
    2.400000    0.015555    0.015531    0.030693
    2.500000    0.032412    0.081136    0.076151
    2.600000    0.046542    0.128385    0.113091
    2.700000    0.023275    0.051425    0.039648
    2.800000    0.170609    0.291042    0.180883
    2.900000    0.397863    0.592023    0.411357
    3.000000    0.465630    0.246617    0.509715
    3.100000    0.513958    0.218399    0.550138
    3.200000    0.685751    0.240537    0.531185
    3.300000    0.714206    0.235821    0.615503
    3.400000    0.643650    0.382224    0.467351
    3.500000    0.948558    0.613569    0.975833
    3.600000    1.216295    0.691466    1.659556
    3.700000    1.611133    0.797101    3.233086
    3.800000    1.764951    0.991428    3.563910
    3.900000    1.247040    1.259892    2.131829
    4.000000    0.954155    1.428237    1.828188
    4.100000    1.202743    1.157519    1.742353
    4.200000    1.672103    1.143358    1.926971
    4.300000    1.923320    1.401596    1.752069
    4.400000    1.950230    1.866954    1.732768
    4.500000    2.057103    3.260572    2.029772
    4.600000    2.421083    3.492171    2.069070
    4.700000    2.389055    2.655435    2.357819
    4.800000    2.507446    2.632838    2.777745
    4.900000    2.545357    2.629164    2.764271
    5.000000    2.535655    2.633668    2.786359
    5.100000    2.516370    2.560747    3.005341
    5.200000    2.448222    2.407858    3.091035
    5.300000    2.539579    2.238605    3.106867
    5.400000    2.657944    2.012160    3.030674
    5.500000    2.575457    2.089633    2.755968
    5.600000    2.367111    2.309469    2.359407
    5.700000    2.456358    2.353096    2.086683
    5.800000    2.369914    2.180794    2.056387
    5.900000    2.237041    2.094168    2.176115
    6.000000    2.173701    2.089584    2.183976
    6.100000    2.110850    2.000663    2.033209
    6.200000    2.120368    2.154863    1.962133
    6.300000    2.173720    2.552952    2.252670
    6.400000    2.078512    2.798247    2.273045
    6.500000    1.824423    2.389149    1.996367
    6.600000    1.589145    2.156746    1.848652
    6.700000    1.286579    2.238555    1.900451
    6.800000    1.147743    2.410112    1.920732
    6.900000    1.036682    2.305190    1.856822
    7.000000    0.978807    1.998649    1.961439
    7.100000    1.065184    2.122084    2.078983
    7.200000    1.245784    2.410626    2.441220
    7.300000    1.510509    2.639910    2.996296
```

### At 300 K, pattern 2, forward

The least gap on the mesh is 2.8505 eV. VASP printed these diagonal components:

```
  frequency dependent IMAGINARY DIELECTRIC FUNCTION (independent particle, no local field effects) density-density
     E(ev)      X         Y         Z
    2.000000    0.000000    0.000000    0.000000
    2.100000    0.000000    0.000000    0.000000
    2.200000    0.000000    0.000000    0.000000
    2.300000    0.000000    0.000000    0.000000
    2.400000    0.000000    0.000000    0.000000
    2.500000    0.000000    0.000000    0.000000
    2.600000    0.000054    0.000019    0.000094
    2.700000    0.006290    0.001982    0.010100
    2.800000    0.126290    0.031816    0.167760
    2.900000    0.547324    0.091117    0.529534
    3.000000    0.793933    0.079129    0.599929
    3.100000    0.506389    0.068630    0.477571
    3.200000    0.353070    0.147418    0.623468
    3.300000    0.307395    0.246639    0.815707
    3.400000    0.407040    0.234189    0.877610
    3.500000    0.680434    0.345682    1.265401
    3.600000    0.771671    0.515314    1.649820
    3.700000    0.793561    0.947775    2.156433
    3.800000    1.001524    1.253256    2.151105
    3.900000    1.228618    1.288754    2.086687
    4.000000    1.284315    1.428962    2.126212
    4.100000    1.630688    1.642157    2.272872
    4.200000    1.791998    1.567709    2.040459
    4.300000    1.697494    1.687020    2.170857
    4.400000    1.747863    2.387907    2.197158
    4.500000    2.277201    2.888178    2.258308
    4.600000    2.997389    2.970365    2.430473
    4.700000    2.898073    2.549939    2.500623
    4.800000    2.751168    2.454240    2.580438
    4.900000    2.727290    2.402026    2.681198
    5.000000    2.602537    2.397538    2.675205
    5.100000    2.617463    2.446227    2.751505
    5.200000    2.682353    2.351835    2.828427
    5.300000    2.524841    2.308697    2.671029
    5.400000    2.431084    2.416249    2.540478
    5.500000    2.474345    2.442968    2.599271
    5.600000    2.587771    2.512956    2.579622
    5.700000    2.752103    2.554058    2.290807
    5.800000    2.859234    2.624336    2.194246
    5.900000    2.718671    2.744547    2.114038
    6.000000    2.406500    2.794521    2.155872
    6.100000    2.378574    2.812481    2.369014
    6.200000    2.450450    2.787658    2.376927
    6.300000    2.301890    2.585544    2.324336
    6.400000    1.960664    2.347601    2.357608
    6.500000    1.547486    2.270908    2.358912
    6.600000    1.300722    2.216980    2.253350
    6.700000    1.151013    2.011665    1.974914
    6.800000    0.994642    1.894919    2.120426
    6.900000    0.954552    1.845596    2.176781
    7.000000    1.080279    1.848609    2.284613
    7.100000    1.465428    2.153247    2.409812
    7.200000    1.869056    2.561005    2.592989
    7.300000    2.125854    2.721838    2.788392
```

### At 300 K, pattern 2, reversed

The least gap on the mesh is 2.9370 eV. VASP printed these diagonal components:

```
  frequency dependent IMAGINARY DIELECTRIC FUNCTION (independent particle, no local field effects) density-density
     E(ev)      X         Y         Z
    2.000000    0.000000    0.000000    0.000000
    2.100000    0.000000    0.000000    0.000000
    2.200000    0.000000    0.000000    0.000000
    2.300000    0.000000    0.000000    0.000000
    2.400000    0.000000    0.000000    0.000000
    2.500000    0.000000    0.000000    0.000000
    2.600000    0.000001    0.000001    0.000000
    2.700000    0.000250    0.000245    0.000111
    2.800000    0.012678    0.012140    0.005553
    2.900000    0.092621    0.086449    0.039390
    3.000000    0.167874    0.155979    0.051129
    3.100000    0.354279    0.340921    0.069298
    3.200000    0.647930    0.595322    0.227713
    3.300000    1.079984    0.822877    0.503889
    3.400000    1.015579    0.817927    0.720275
    3.500000    0.920182    0.823428    1.582072
    3.600000    0.777878    1.161045    2.200495
    3.700000    1.045397    1.354301    2.094412
    3.800000    1.092465    1.441537    1.932892
    3.900000    0.986945    1.415224    1.571608
    4.000000    1.153636    1.367433    1.706121
    4.100000    1.198294    1.440516    1.618155
    4.200000    1.564700    1.436498    1.468752
    4.300000    2.071825    1.504395    1.696077
    4.400000    2.222522    1.714119    1.933948
    4.500000    2.569582    1.954005    2.707713
    4.600000    3.076744    2.077567    3.513652
    4.700000    2.978869    2.160717    2.895860
    4.800000    3.126524    2.322817    2.881101
    4.900000    3.207711    2.339905    3.072819
    5.000000    2.836870    2.363789    2.685755
    5.100000    2.563459    2.583755    2.438299
    5.200000    2.460921    2.848776    2.620006
    5.300000    2.499923    2.837689    2.708433
    5.400000    2.740788    2.697402    2.682467
    5.500000    2.801377    2.567536    2.732220
    5.600000    2.592437    2.411317    2.820504
    5.700000    2.378789    2.188322    2.543125
    5.800000    2.164758    1.906148    2.160814
    5.900000    1.999680    1.786221    1.974395
    6.000000    1.945547    1.745620    1.961818
    6.100000    1.978902    1.724381    1.884396
    6.200000    1.839107    1.678445    1.886672
    6.300000    1.744569    1.675080    1.997528
    6.400000    1.710486    1.701275    2.092820
    6.500000    1.623746    1.856191    2.092413
    6.600000    1.595078    2.026691    2.111361
    6.700000    1.387117    1.995490    2.227146
    6.800000    1.197677    2.055719    1.966371
    6.900000    1.139085    2.149031    1.816103
    7.000000    1.032629    2.141084    1.927579
    7.100000    1.092173    1.957201    2.048039
    7.200000    1.227060    2.004839    2.107185
    7.300000    1.470729    2.683074    2.424039
```

### The onset and the weight

VASP's data file has the same curves more finely. Averaged over the three directions, over steps of 0.02 eV, and over each pair of arrangements, they are:

```
E (eV), at rest, pattern 1, pattern 2
2.16 0.0000 0.0001 0.0000
2.18 0.0000 0.0001 0.0000
2.20 0.0000 0.0003 0.0000
2.22 0.0000 0.0006 0.0000
2.24 0.0000 0.0011 0.0000
2.26 0.0000 0.0018 0.0000
2.28 0.0000 0.0028 0.0000
2.30 0.0000 0.0041 0.0000
2.32 0.0000 0.0055 0.0000
2.34 0.0000 0.0069 0.0000
2.36 0.0000 0.0081 0.0000
2.38 0.0000 0.0092 0.0000
2.40 0.0000 0.0103 0.0000
2.42 0.0000 0.0119 0.0000
2.44 0.0000 0.0145 0.0000
2.46 0.0000 0.0186 0.0000
2.48 0.0000 0.0244 0.0000
2.50 0.0000 0.0316 0.0000
2.52 0.0000 0.0393 0.0000
2.54 0.0000 0.0459 0.0000
2.56 0.0000 0.0501 0.0000
2.58 0.0000 0.0508 0.0000
2.60 0.0000 0.0478 0.0000
2.62 0.0000 0.0418 0.0001
2.64 0.0000 0.0342 0.0003
2.66 0.0000 0.0267 0.0006
2.68 0.0000 0.0212 0.0015
2.70 0.0000 0.0194 0.0033
2.72 0.0000 0.0228 0.0067
2.74 0.0000 0.0329 0.0128
2.76 0.0000 0.0508 0.0229
2.78 0.0000 0.0771 0.0382
2.80 0.0000 0.1111 0.0598
2.82 0.0000 0.1504 0.0879
2.84 0.0000 0.1912 0.1215
2.86 0.0000 0.2293 0.1586
2.88 0.0000 0.2613 0.1961
2.90 0.0000 0.2863 0.2307
2.92 0.0000 0.3064 0.2596
2.94 0.0000 0.3257 0.2814
2.96 0.0000 0.3485 0.2959
2.98 0.0000 0.3771 0.3042
3.00 0.0000 0.4102 0.3078
3.02 0.0000 0.4433 0.3081
3.04 0.0000 0.4702 0.3064
3.06 0.0000 0.4855 0.3039
3.08 0.0000 0.4870 0.3021
3.10 0.0002 0.4763 0.3032
3.12 0.0004 0.4587 0.3098
3.14 0.0012 0.4411 0.3248
3.16 0.0029 0.4300 0.3502
3.18 0.0067 0.4289 0.3868
3.20 0.0143 0.4384 0.4328
3.22 0.0281 0.4564 0.4843
3.24 0.0513 0.4796 0.5351
3.26 0.0865 0.5053 0.5788
3.28 0.1354 0.5326 0.6106
3.30 0.1970 0.5618 0.6287
3.32 0.2673 0.5939 0.6356
3.34 0.3397 0.6293 0.6371
3.36 0.4076 0.6678 0.6410
3.38 0.4669 0.7082 0.6538
3.40 0.5176 0.7501 0.6796
3.42 0.5636 0.7937 0.7191
3.44 0.6104 0.8404 0.7692
3.46 0.6621 0.8917 0.8252
3.48 0.7198 0.9479 0.8820
3.50 0.7839 1.0078 0.9359
3.52 0.8576 1.0687 0.9858
3.54 0.9505 1.1269 1.0327
3.56 1.0775 1.1794 1.0793
3.58 1.2547 1.2246 1.1280
3.60 1.4903 1.2635 1.1795
3.62 1.7770 1.2992 1.2323
3.64 2.0888 1.3358 1.2834
3.66 2.3840 1.3766 1.3293
3.68 2.6145 1.4222 1.3677
3.70 2.7386 1.4699 1.3982
3.72 2.7328 1.5139 1.4221
3.74 2.5995 1.5470 1.4413
3.76 2.3669 1.5635 1.4573
3.78 2.0812 1.5608 1.4701
3.80 1.7943 1.5412 1.4784
3.82 1.5501 1.5116 1.4802
3.84 1.3747 1.4814 1.4742
3.86 1.2726 1.4598 1.4613
3.88 1.2300 1.4528 1.4448
3.90 1.2227 1.4618 1.4301
3.92 1.2252 1.4838 1.4230
3.94 1.2172 1.5133 1.4278
3.96 1.1870 1.5437 1.4457
3.98 1.1318 1.5698 1.4750
4.00 1.0549 1.5881 1.5112
4.02 0.9642 1.5969 1.5487
4.04 0.8697 1.5970 1.5823
4.06 0.7826 1.5914 1.6084
4.08 0.7132 1.5856 1.6252
4.10 0.6706 1.5864 1.6334
4.12 0.6611 1.6007 1.6350
4.14 0.6878 1.6333 1.6335
4.16 0.7510 1.6851 1.6326
4.18 0.8474 1.7522 1.6358
4.20 0.9708 1.8267 1.6455
4.22 1.1117 1.8994 1.6633
4.24 1.2581 1.9624 1.6892
4.26 1.3972 2.0118 1.7226
4.28 1.5175 2.0484 1.7617
4.30 1.6121 2.0765 1.8047
4.32 1.6799 2.1017 1.8495
4.34 1.7272 2.1285 1.8946
4.36 1.7659 2.1595 1.9395
4.38 1.8103 2.1951 1.9852
4.40 1.8717 2.2351 2.0344
4.42 1.9530 2.2786 2.0908
4.44 2.0458 2.3247 2.1585
4.46 2.1303 2.3713 2.2402
4.48 2.1826 2.4155 2.3360
4.50 2.1830 2.4534 2.4428
4.52 2.1245 2.4815 2.5537
4.54 2.0158 2.4973 2.6591
4.56 1.8778 2.5001 2.7482
4.58 1.7359 2.4912 2.8114
4.60 1.6121 2.4737 2.8422
4.62 1.5198 2.4522 2.8397
4.64 1.4642 2.4321 2.8091
4.66 1.4442 2.4188 2.7611
4.68 1.4563 2.4161 2.7089
4.70 1.4967 2.4254 2.6651
4.72 1.5617 2.4458 2.6381
4.74 1.6474 2.4742 2.6307
4.76 1.7490 2.5065 2.6402
4.78 1.8614 2.5384 2.6609
4.80 1.9802 2.5669 2.6859
4.82 2.1019 2.5902 2.7096
4.84 2.2244 2.6082 2.7284
4.86 2.3461 2.6216 2.7401
4.88 2.4645 2.6321 2.7437
4.90 2.5762 2.6414 2.7378
4.92 2.6770 2.6510 2.7218
4.94 2.7636 2.6617 2.6961
4.96 2.8343 2.6737 2.6632
4.98 2.8899 2.6861 2.6274
5.00 2.9334 2.6975 2.5941
5.02 2.9687 2.7061 2.5683
5.04 2.9998 2.7104 2.5530
5.06 3.0302 2.7097 2.5488
5.08 3.0624 2.7046 2.5545
5.10 3.0974 2.6966 2.5670
5.12 3.1352 2.6880 2.5833
5.14 3.1737 2.6806 2.6003
5.16 3.2095 2.6758 2.6153
5.18 3.2390 2.6735 2.6262
5.20 3.2592 2.6728 2.6317
5.22 3.2696 2.6720 2.6311
5.24 3.2721 2.6697 2.6249
5.26 3.2709 2.6646 2.6148
5.28 3.2701 2.6561 2.6029
5.30 3.2717 2.6443 2.5919
5.32 3.2748 2.6295 2.5838
5.34 3.2755 2.6125 2.5795
5.36 3.2685 2.5946 2.5789
5.38 3.2487 2.5766 2.5811
5.40 3.2133 2.5594 2.5848
5.42 3.1617 2.5432 2.5889
5.44 3.0957 2.5274 2.5928
5.46 3.0192 2.5114 2.5964
5.48 2.9373 2.4939 2.5998
5.50 2.8567 2.4744 2.6029
5.52 2.7838 2.4528 2.6053
5.54 2.7241 2.4299 2.6059
5.56 2.6810 2.4073 2.6034
5.58 2.6551 2.3869 2.5964
5.60 2.6444 2.3700 2.5837
5.62 2.6458 2.3574 2.5652
5.64 2.6554 2.3488 2.5413
5.66 2.6702 2.3431 2.5132
5.68 2.6875 2.3386 2.4826
5.70 2.7054 2.3334 2.4512
5.72 2.7219 2.3262 2.4206
5.74 2.7346 2.3160 2.3916
5.76 2.7409 2.3030 2.3649
5.78 2.7378 2.2880 2.3405
5.80 2.7227 2.2725 2.3184
5.82 2.6940 2.2584 2.2979
5.84 2.6517 2.2473 2.2786
5.86 2.5980 2.2406 2.2598
5.88 2.5367 2.2385 2.2412
5.90 2.4726 2.2401 2.2230
5.92 2.4102 2.2439 2.2057
5.94 2.3531 2.2479 2.1905
5.96 2.3031 2.2502 2.1786
5.98 2.2605 2.2493 2.1711
6.00 2.2246 2.2447 2.1686
6.02 2.1947 2.2363 2.1707
6.04 2.1711 2.2248 2.1759
6.06 2.1551 2.2110 2.1824
6.08 2.1487 2.1961 2.1880
6.10 2.1539 2.1814 2.1911
6.12 2.1709 2.1680 2.1911
6.14 2.1976 2.1571 2.1883
6.16 2.2294 2.1495 2.1835
6.18 2.2606 2.1459 2.1773
6.20 2.2865 2.1469 2.1698
6.22 2.3050 2.1529 2.1606
6.24 2.3167 2.1641 2.1493
6.26 2.3239 2.1798 2.1357
6.28 2.3289 2.1987 2.1206
6.30 2.3324 2.2185 2.1048
6.32 2.3333 2.2358 2.0892
6.34 2.3299 2.2471 2.0741
6.36 2.3224 2.2493 2.0593
6.38 2.3134 2.2406 2.0442
6.40 2.3080 2.2213 2.0284
6.42 2.3116 2.1935 2.0121
6.44 2.3268 2.1602 1.9961
6.46 2.3504 2.1249 1.9813
6.48 2.3736 2.0900 1.9686
6.50 2.3843 2.0566 1.9584
6.52 2.3706 2.0245 1.9505
6.54 2.3254 1.9927 1.9440
6.56 2.2491 1.9601 1.9373
6.58 2.1486 1.9263 1.9289
6.60 2.0351 1.8918 1.9171
6.62 1.9202 1.8582 1.9005
6.64 1.8127 1.8275 1.8787
6.66 1.7174 1.8016 1.8521
6.68 1.6355 1.7819 1.8221
6.70 1.5668 1.7688 1.7914
6.72 1.5108 1.7615 1.7629
6.74 1.4685 1.7585 1.7392
6.76 1.4411 1.7572 1.7221
6.78 1.4298 1.7550 1.7112
6.80 1.4343 1.7491 1.7051
6.82 1.4525 1.7377 1.7011
6.84 1.4807 1.7203 1.6971
6.86 1.5143 1.6981 1.6918
6.88 1.5480 1.6739 1.6857
6.90 1.5765 1.6513 1.6804
6.92 1.5944 1.6337 1.6780
6.94 1.5980 1.6241 1.6804
6.96 1.5858 1.6240 1.6882
6.98 1.5601 1.6341 1.7015
7.00 1.5265 1.6537 1.7194
7.02 1.4920 1.6817 1.7409
7.04 1.4632 1.7165 1.7653
7.06 1.4439 1.7564 1.7923
7.08 1.4345 1.7996 1.8220
7.10 1.4326 1.8440 1.8545
7.12 1.4346 1.8884 1.8901
7.14 1.4373 1.9320 1.9286
7.16 1.4388 1.9754 1.9699
7.18 1.4389 2.0197 2.0138
7.20 1.4388 2.0669 2.0606
7.22 1.4414 2.1185 2.1109
7.24 1.4500 2.1755 2.1659
7.26 1.4681 2.2370 2.2268
7.28 1.4979 2.3013 2.2946
7.30 1.5408 2.3659 2.3694
7.32 1.5972 2.4289 2.4502
7.34 1.6689 2.4892 2.5350
```

Each is summed from zero, a row standing for 0.01 eV on either side, and the table gives the photon energy by which the area reaches each value. Areas are used since the mesh leaves spikes in the curve itself.

| Area under ε₂ from zero (eV) | Reached at rest by (eV) | At 300 K, pattern 1 (eV) | At 300 K, pattern 2 (eV) | Shift (meV) |
| --- | --- | --- | --- | --- |
| 0.01 | 3.308 | 2.681 | 2.868 | −533 ± 93 |
| 0.03 | 3.368 | 2.878 | 2.951 | −453 ± 36 |
| 0.1 | 3.488 | 3.066 | 3.175 | −368 ± 54 |
| 0.3 | 3.647 | 3.431 | 3.490 | −186 ± 30 |
| 1 | 4.077 | 3.957 | 4.013 | −92 ± 28 |
| 3 | 5.124 | 4.883 | 4.911 | −227 ± 14 |

The area in each window, in eV, shows how the motion changes the absorption there.

| Window (eV) | At rest | At 300 K |
| --- | --- | --- |
| 2.0 to 2.5 | 0.0000 | 0.0014 ± 0.0014 |
| 2.5 to 3.0 | 0.0000 | 0.0560 ± 0.0113 |
| 3.0 to 3.5 | 0.1094 | 0.2786 ± 0.0140 |
| 3.5 to 4.0 | 0.8228 | 0.6884 ± 0.0170 |
| 4.0 to 4.5 | 0.6720 | 0.9401 ± 0.0336 |
| 4.5 to 5.0 | 1.0197 | 1.3100 ± 0.0408 |
| 5.0 to 5.5 | 1.5784 | 1.3066 ± 0.0106 |
| 5.5 to 6.0 | 1.3066 | 1.1767 ± 0.0197 |
| 6.0 to 6.5 | 1.1370 | 1.0745 ± 0.0184 |
| 6.5 to 7.0 | 0.8586 | 0.8907 ± 0.0014 |

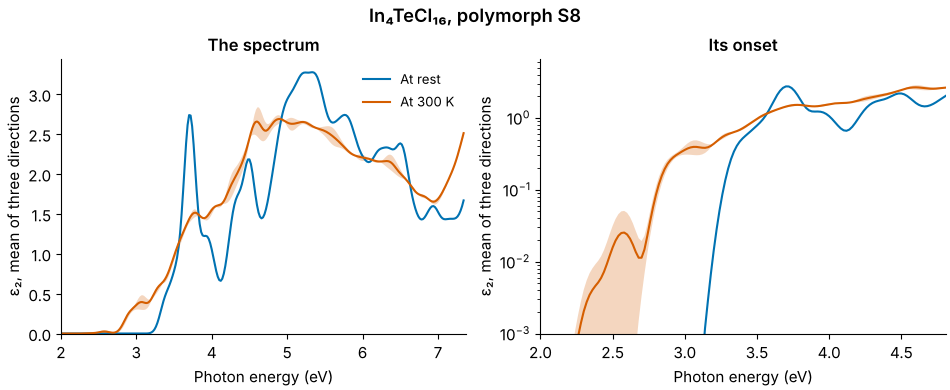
The imaginary part of the permittivity in a supercell of 84 atoms, at rest and displaced as at 300 K, on a linear and a logarithmic scale. The shading spans the two pairs of arrangements. Both curves have the same Gaussian smearing of 0.1 eV.

### Limits

The mesh's least gap at rest is 3.37 eV, against 3.34 eV at the wave vectors where the gap's shift is followed. A mesh this coarse can leave false peaks in either curve, and no finer one was tried.

The smallest areas can follow the smearing's tail and each arrangement's outermost levels, whose least gaps on the mesh are 2.92, 2.37, 2.85 and 2.94 eV. Those depend on the supercell's size, so these shifts aren't the gap's.

Electrons and holes don't interact, the gap is that of r²SCAN+rVV10, and spin–orbit coupling, thermal expansion and polar waves longer than the supercell are left out.

The bars are half the difference between two pairs of arrangements, and at least one in the last digit. They cover sampling alone, and two pairs can agree by chance.

The displacements are those of PET-MAD's harmonic phonons, and DFT's restoring work on them is 1.10 times the harmonic one.

### Wall time and hardware

VASP, r²SCAN+rVV10, self-consistent density and optical spectrum of a supercell of 84 atoms: 98 min of wall time in one run, on 60 virtual x86-64 CPUs of shared hosts, with one rank on each or on every other one
VASP, r²SCAN+rVV10, self-consistent density and optical spectrum of a supercell of 84 atoms: a median of 70.5 min of wall time each (63 to 89 over 4 runs, to the nearest minute), on 16 virtual x86-64 CPUs of shared hosts
